# The melt: density, structure, diffusion, conductivity and viscosity: K2Tl2Ag2Sn9Au3Cl27, polymorph S6

The nominal charges in K2Tl2Ag2Sn9Au3Cl27 are K +1, Tl +1, Ag +1, Sn +2, Au +1 and Cl -1.

Classical molecular dynamics of the melt in a learned interatomic potential, with diffusion from mean squared displacements and viscosity from the Green–Kubo relation. A melt has no memory of a polymorph, so this holds for the composition. The box holds 360 atoms for 82 ps, so the melt cannot part into two liquids or lose a gas as a real one might, and diffusion in so small a box is somewhat too slow. The nuclei are classical, and the potential has no explicit electrons.

A box of 360 atoms was melted at 1115 K and drawn out into a cube. Copies were run at 1.05, 1.2 and 1.35 times 630 K, from which a slab of polymorph S6 showed signs of melting beside its melt in the runs on the crystal. The melting point may lie well below that. Each settled for 12 ps and was measured for 20 ps at zero pressure, and then ran for 50 ps at its mean volume with a weak thermostat. The time step was 3 fs.

A run is left out if it swelled to over 2.5 times the volume of the crystal at rest, as when something boils off, or if its volume drifted steadily by over 6% from the first three tenths of the measured stretch to the last three. So is any run hotter than one that swelled.

| T (K) | Volume over the crystal's | Drift (%) | Kept |
| --- | --- | --- | --- |
| 660 | 1.15 ± 0.02 | 3.5 | yes |
| 760 | 1.19 ± 0.01 | -1.8 | yes |
| 850 | 1.22 ± 0.01 | 0.2 | yes |

At 660 K the volume still changed by over 3%, so the values there are rough.

## Density and heat capacity

The enthalpy is measured from the crystal at rest, whose volume is 28.85 Å³ per atom. Errors are from five blocks, and are doubled, since a melt's blocks are correlated. The density is 1.66054 × 73.759/V, where 73.759 is the mean atomic mass.

| T set (K) | T found (K) | Enthalpy (meV/atom) | V (Å³/atom) | Density (g/cm³) |
| --- | --- | --- | --- | --- |
| 660 | 654 | 237.0 ± 3.8 | 33.25 ± 0.49 | 3.684 ± 0.055 |
| 760 | 749 | 269.0 ± 4.1 | 34.23 ± 0.23 | 3.578 ± 0.024 |
| 850 | 858 | 307.8 ± 1.6 | 35.14 ± 0.23 | 3.486 ± 0.023 |

A melt that is still settling, or boiling, shows a drift. These are successive tenths of each measured stretch, as the enthalpy and V.

| Tenth | 660 K | 760 K | 850 K |
| --- | --- | --- | --- |
| 1 | 227.5, 32.54 | 277.1, 35.18 | 305.3, 34.86 |
| 2 | 233.9, 32.53 | 276.2, 33.90 | 314.2, 35.19 |
| 3 | 243.4, 32.69 | 271.8, 34.39 | 310.0, 34.94 |
| 4 | 236.0, 32.93 | 265.7, 34.50 | 309.5, 35.19 |
| 5 | 237.1, 33.11 | 265.2, 34.41 | 311.2, 34.95 |
| 6 | 239.6, 33.91 | 268.2, 33.94 | 303.2, 35.29 |
| 7 | 242.1, 33.54 | 267.2, 34.39 | 306.6, 35.74 |
| 8 | 240.4, 33.51 | 262.2, 33.76 | 305.3, 35.43 |
| 9 | 234.9, 33.77 | 264.5, 33.93 | 305.8, 35.15 |
| 10 | 234.9, 33.93 | 271.5, 33.94 | 306.8, 34.65 |

A straight line's slope is Σ (T − T̄) y / Σ (T − T̄)², with the temperatures found, and its error is from the points' errors or their scatter, whichever is larger. With y = ln V the expansion is 5.64/20841 = 271 ± 78 × 10⁻⁶/K, and with y the enthalpy the heat capacity is 7240/20841 = 0.3474 meV/K per atom, or 4.03 ± 0.23 k.

## Structure

g(r) is the density of one element's atoms at a distance r from another's, over their mean density. It was gathered in steps of 0.05 Å, and is printed in steps of 0.1 Å from the first that isn't empty.

At 660 K:

| r (Å) | Cl–Cl | Cl–K | Cl–Ag | Cl–Sn | Cl–Au | Cl–Tl | K–K | K–Ag | K–Sn | K–Au | K–Tl | Ag–Ag | Ag–Sn | Ag–Au | Ag–Tl | Sn–Sn | Sn–Au | Sn–Tl | Au–Au | Au–Tl | Tl–Tl |
| --- | --- | --- | --- | --- | --- | --- | --- | --- | --- | --- | --- | --- | --- | --- | --- | --- | --- | --- | --- | --- | --- |
| 2.05 | 0 | 0 | 0 | 0 | 0.01 | 0 | 0 | 0 | 0 | 0 | 0 | 0 | 0 | 0 | 0 | 0 | 0 | 0 | 0 | 0 | 0 |
| 2.15 | 0 | 0 | 0.01 | 0.02 | 0.77 | 0 | 0 | 0 | 0 | 0 | 0 | 0 | 0 | 0 | 0 | 0 | 0 | 0 | 0 | 0 | 0 |
| 2.25 | 0 | 0 | 0.32 | 0.80 | 4.08 | 0 | 0 | 0 | 0 | 0 | 0 | 0 | 0 | 0 | 0 | 0 | 0 | 0 | 0 | 0 | 0 |
| 2.35 | 0 | 0 | 1.79 | 3.45 | 4.03 | 0 | 0 | 0 | 0 | 0 | 0 | 0 | 0 | 0 | 0 | 0 | 0.45 | 0 | 0.05 | 0 | 0 |
| 2.45 | 0 | 0 | 3.76 | 5.09 | 1.53 | 0 | 0 | 0 | 0 | 0 | 0 | 0 | 0 | 0.03 | 0 | 0 | 3.79 | 0 | 0.65 | 0 | 0 |
| 2.55 | 0 | 0.02 | 4.62 | 4.50 | 0.50 | 0.04 | 0 | 0 | 0 | 0 | 0 | 0 | 0.07 | 0.24 | 0 | 0 | 5.20 | 0 | 2.64 | 0 | 0 |
| 2.65 | 0 | 0.10 | 4.32 | 3.03 | 0.27 | 0.21 | 0 | 0 | 0 | 0 | 0 | 0.17 | 0.05 | 1.13 | 0 | 0 | 3.12 | 0 | 3.56 | 0 | 0 |
| 2.75 | 0 | 0.58 | 2.99 | 1.89 | 0.21 | 0.74 | 0 | 0 | 0 | 0 | 0 | 0.38 | 0.12 | 2.04 | 0 | 0 | 1.33 | 0 | 3.83 | 0.05 | 0 |
| 2.85 | 0.01 | 1.73 | 2.30 | 1.34 | 0.27 | 1.56 | 0 | 0 | 0 | 0 | 0 | 0.50 | 0.13 | 2.67 | 0.04 | 0 | 1.15 | 0 | 3.05 | 0.17 | 0 |
| 2.95 | 0.07 | 2.63 | 1.75 | 1.09 | 0.39 | 2.46 | 0 | 0 | 0 | 0 | 0 | 0.95 | 0.21 | 2.73 | 0.27 | 0 | 0.89 | 0 | 2.72 | 0.47 | 0 |
| 3.05 | 0.22 | 3.40 | 1.34 | 0.98 | 0.49 | 2.92 | 0 | 0.03 | 0 | 0.13 | 0 | 0.82 | 0.20 | 2.21 | 0.19 | 0 | 0.80 | 0 | 1.65 | 0.67 | 0 |
| 3.15 | 0.50 | 3.50 | 1.05 | 0.94 | 0.63 | 2.96 | 0 | 0.06 | 0.01 | 0.14 | 0 | 1.24 | 0.34 | 2.01 | 0.21 | 0.01 | 0.88 | 0.02 | 1.78 | 0.71 | 0 |
| 3.25 | 0.98 | 3.04 | 0.85 | 0.93 | 0.77 | 2.92 | 0 | 0.19 | 0.01 | 0.37 | 0 | 1.51 | 0.45 | 2.02 | 0.39 | 0.01 | 0.80 | 0.01 | 1.34 | 0.85 | 0.05 |
| 3.35 | 1.56 | 2.68 | 0.85 | 0.88 | 0.90 | 2.53 | 0.05 | 0.28 | 0.01 | 0.38 | 0 | 1.46 | 0.52 | 1.72 | 0.52 | 0.03 | 0.91 | 0.07 | 1.44 | 0.75 | 0 |
| 3.45 | 1.96 | 2.17 | 0.71 | 0.87 | 0.95 | 2.13 | 0 | 0.37 | 0.04 | 0.74 | 0 | 1.04 | 0.74 | 1.64 | 0.49 | 0.05 | 0.95 | 0.12 | 1.27 | 0.99 | 0.20 |
| 3.55 | 2.21 | 1.74 | 0.68 | 0.90 | 1.06 | 1.90 | 0 | 0.56 | 0.05 | 0.59 | 0.02 | 1.30 | 0.91 | 1.32 | 0.65 | 0.15 | 0.94 | 0.18 | 1.04 | 0.68 | 0.05 |
| 3.65 | 2.20 | 1.57 | 0.62 | 0.78 | 1.02 | 1.60 | 0.04 | 0.73 | 0.16 | 0.66 | 0.11 | 1.58 | 1.33 | 1.28 | 0.64 | 0.24 | 1.02 | 0.37 | 0.82 | 0.76 | 0.31 |
| 3.75 | 2.06 | 1.14 | 0.63 | 0.77 | 1.21 | 1.35 | 0.08 | 1.15 | 0.29 | 0.79 | 0.10 | 1.33 | 1.58 | 1.44 | 0.98 | 0.43 | 1.10 | 0.44 | 0.58 | 0.80 | 0.25 |
| 3.85 | 1.78 | 1.07 | 0.61 | 0.72 | 1.29 | 1.13 | 0.08 | 0.93 | 0.49 | 0.83 | 0.22 | 2.09 | 1.76 | 1.45 | 1.15 | 0.65 | 1.15 | 0.59 | 0.55 | 0.92 | 0.39 |
| 3.95 | 1.53 | 0.95 | 0.64 | 0.68 | 1.43 | 1.03 | 0.11 | 1.11 | 0.77 | 0.91 | 0.38 | 1.47 | 1.82 | 1.13 | 1.16 | 0.85 | 1.23 | 0.95 | 0.63 | 1.10 | 0.41 |
| 4.05 | 1.36 | 0.83 | 0.68 | 0.65 | 1.53 | 0.87 | 0.11 | 1.32 | 0.98 | 0.97 | 0.32 | 1.36 | 2.01 | 0.98 | 1.29 | 1.04 | 1.34 | 1.19 | 0.62 | 1.04 | 0.89 |
| 4.15 | 1.23 | 0.74 | 0.62 | 0.64 | 1.54 | 0.76 | 0.54 | 1.49 | 1.43 | 0.88 | 0.42 | 1.59 | 1.87 | 1.39 | 1.50 | 1.23 | 1.28 | 1.38 | 0.57 | 0.93 | 0.65 |
| 4.25 | 1.12 | 0.68 | 0.64 | 0.64 | 1.48 | 0.73 | 0.36 | 1.72 | 1.69 | 1.38 | 0.47 | 1.81 | 1.82 | 1.09 | 1.15 | 1.34 | 1.22 | 1.60 | 0.53 | 0.83 | 1.23 |
| 4.35 | 1.00 | 0.67 | 0.66 | 0.59 | 1.43 | 0.70 | 0.40 | 1.73 | 1.90 | 1.07 | 0.73 | 1.33 | 1.76 | 1.18 | 1.41 | 1.35 | 1.20 | 1.72 | 0.52 | 0.91 | 0.74 |
| 4.45 | 0.98 | 0.59 | 0.73 | 0.62 | 1.32 | 0.59 | 0.59 | 1.86 | 1.95 | 1.03 | 0.65 | 1.60 | 1.70 | 1.01 | 1.50 | 1.44 | 1.06 | 2.00 | 0.49 | 1.01 | 1.30 |
| 4.55 | 0.95 | 0.64 | 0.69 | 0.66 | 1.14 | 0.61 | 0.76 | 1.59 | 2.10 | 1.18 | 0.76 | 1.39 | 1.49 | 1.09 | 1.32 | 1.46 | 0.98 | 1.87 | 0.60 | 0.72 | 1.07 |
| 4.65 | 0.87 | 0.58 | 0.73 | 0.70 | 1.03 | 0.63 | 1.03 | 1.84 | 2.03 | 1.14 | 0.85 | 1.08 | 1.42 | 0.94 | 1.06 | 1.34 | 0.98 | 1.92 | 0.71 | 0.90 | 1.57 |
| 4.75 | 0.81 | 0.63 | 0.78 | 0.77 | 0.94 | 0.62 | 1.17 | 1.56 | 1.97 | 1.20 | 1.09 | 1.43 | 1.32 | 0.90 | 1.16 | 1.44 | 1.00 | 1.90 | 0.63 | 0.95 | 1.22 |
| 4.85 | 0.77 | 0.61 | 0.80 | 0.81 | 0.89 | 0.64 | 1.12 | 1.56 | 2.11 | 1.12 | 1.22 | 1.04 | 1.19 | 0.85 | 1.10 | 1.42 | 0.98 | 1.98 | 0.58 | 1.10 | 1.59 |
| 4.95 | 0.74 | 0.69 | 0.83 | 0.78 | 0.88 | 0.66 | 1.08 | 1.33 | 1.99 | 1.17 | 1.17 | 1.12 | 1.27 | 0.72 | 1.30 | 1.32 | 0.98 | 1.86 | 0.76 | 0.92 | 1.60 |
| 5.05 | 0.74 | 0.68 | 0.89 | 0.84 | 0.85 | 0.69 | 1.26 | 1.58 | 1.95 | 1.12 | 1.19 | 1.13 | 1.09 | 0.71 | 1.31 | 1.41 | 0.99 | 1.89 | 0.72 | 0.89 | 1.86 |
| 5.15 | 0.74 | 0.69 | 0.86 | 0.88 | 0.88 | 0.69 | 1.12 | 1.57 | 1.64 | 1.25 | 1.13 | 1.06 | 1.06 | 0.75 | 1.23 | 1.31 | 0.97 | 1.77 | 0.60 | 0.96 | 1.70 |
| 5.25 | 0.76 | 0.70 | 0.95 | 0.92 | 0.89 | 0.70 | 1.15 | 1.35 | 1.67 | 1.16 | 1.37 | 0.87 | 0.90 | 0.77 | 1.22 | 1.12 | 0.95 | 1.53 | 0.81 | 1.01 | 1.49 |
| 5.35 | 0.80 | 0.75 | 1.05 | 0.96 | 0.91 | 0.75 | 1.37 | 1.20 | 1.49 | 0.96 | 1.34 | 1.00 | 0.91 | 0.78 | 1.02 | 1.18 | 0.86 | 1.52 | 0.75 | 0.93 | 1.55 |
| 5.45 | 0.84 | 0.74 | 1.10 | 1.04 | 0.91 | 0.77 | 1.72 | 1.15 | 1.37 | 1.21 | 1.27 | 0.81 | 0.86 | 0.89 | 1.06 | 1.13 | 0.83 | 1.41 | 0.69 | 0.81 | 1.42 |
| 5.55 | 0.91 | 0.79 | 1.10 | 1.07 | 0.96 | 0.83 | 1.48 | 1.13 | 1.32 | 1.15 | 1.37 | 0.82 | 0.86 | 0.86 | 0.97 | 1.12 | 0.88 | 1.37 | 0.53 | 0.92 | 1.39 |
| 5.65 | 0.96 | 0.85 | 1.18 | 1.11 | 0.98 | 0.87 | 1.49 | 1.01 | 1.15 | 1.09 | 0.94 | 0.79 | 0.83 | 1.00 | 1.03 | 1.01 | 0.90 | 1.29 | 0.59 | 0.88 | 1.14 |
| 5.75 | 1.00 | 0.95 | 1.16 | 1.15 | 0.95 | 0.94 | 1.10 | 1.05 | 1.09 | 1.05 | 1.17 | 0.60 | 0.86 | 0.95 | 0.92 | 0.92 | 0.84 | 1.16 | 0.76 | 1.01 | 1.28 |
| 5.85 | 1.03 | 0.96 | 1.24 | 1.18 | 0.94 | 1.00 | 1.03 | 0.89 | 0.96 | 1.15 | 1.16 | 0.82 | 0.79 | 0.92 | 1.01 | 0.90 | 0.86 | 1.18 | 0.71 | 0.98 | 1.08 |
| 5.95 | 1.05 | 1.05 | 1.25 | 1.20 | 0.97 | 1.02 | 1.07 | 0.86 | 1.01 | 1.08 | 1.15 | 0.83 | 0.83 | 0.99 | 0.93 | 0.90 | 0.84 | 1.07 | 0.68 | 0.87 | 1.16 |

At 760 K:

| r (Å) | Cl–Cl | Cl–K | Cl–Ag | Cl–Sn | Cl–Au | Cl–Tl | K–K | K–Ag | K–Sn | K–Au | K–Tl | Ag–Ag | Ag–Sn | Ag–Au | Ag–Tl | Sn–Sn | Sn–Au | Sn–Tl | Au–Au | Au–Tl | Tl–Tl |
| --- | --- | --- | --- | --- | --- | --- | --- | --- | --- | --- | --- | --- | --- | --- | --- | --- | --- | --- | --- | --- | --- |
| 2.05 | 0 | 0 | 0 | 0 | 0.01 | 0 | 0 | 0 | 0 | 0 | 0 | 0 | 0 | 0 | 0 | 0 | 0 | 0 | 0 | 0 | 0 |
| 2.15 | 0 | 0 | 0.04 | 0.03 | 0.95 | 0 | 0 | 0 | 0 | 0 | 0 | 0 | 0 | 0 | 0 | 0 | 0 | 0 | 0 | 0 | 0 |
| 2.25 | 0 | 0 | 0.41 | 0.75 | 4.66 | 0 | 0 | 0 | 0 | 0 | 0 | 0 | 0 | 0 | 0 | 0 | 0 | 0 | 0 | 0 | 0 |
| 2.35 | 0 | 0 | 2.10 | 3.22 | 4.57 | 0 | 0 | 0 | 0 | 0 | 0 | 0 | 0 | 0 | 0 | 0 | 0.58 | 0 | 0 | 0 | 0 |
| 2.45 | 0 | 0 | 3.96 | 5.11 | 1.73 | 0.01 | 0 | 0 | 0 | 0 | 0 | 0 | 0.01 | 0.07 | 0 | 0 | 3.41 | 0 | 0.71 | 0 | 0 |
| 2.55 | 0 | 0.01 | 4.55 | 4.62 | 0.56 | 0.08 | 0 | 0 | 0 | 0 | 0 | 0.09 | 0.03 | 0.18 | 0 | 0 | 3.97 | 0 | 2.14 | 0.03 | 0 |
| 2.65 | 0 | 0.14 | 3.97 | 3.26 | 0.26 | 0.33 | 0 | 0 | 0 | 0 | 0 | 0.17 | 0.14 | 0.86 | 0.08 | 0 | 2.11 | 0 | 3.09 | 0.09 | 0 |
| 2.75 | 0 | 0.76 | 2.92 | 2.03 | 0.25 | 0.87 | 0 | 0 | 0 | 0 | 0 | 0.32 | 0.18 | 1.38 | 0.04 | 0 | 1.19 | 0 | 2.88 | 0.13 | 0 |
| 2.85 | 0.02 | 1.79 | 2.18 | 1.38 | 0.29 | 1.67 | 0 | 0 | 0 | 0.02 | 0 | 0.59 | 0.12 | 2.18 | 0.11 | 0 | 0.73 | 0 | 2.70 | 0.27 | 0 |
| 2.95 | 0.07 | 2.73 | 1.79 | 1.17 | 0.42 | 2.29 | 0 | 0 | 0 | 0.05 | 0 | 1.04 | 0.22 | 2.03 | 0.14 | 0.01 | 0.86 | 0 | 2.25 | 0.69 | 0 |
| 3.05 | 0.24 | 3.34 | 1.37 | 0.98 | 0.50 | 2.86 | 0 | 0.03 | 0 | 0.20 | 0 | 0.97 | 0.25 | 2.06 | 0.23 | 0 | 0.79 | 0 | 1.94 | 0.73 | 0 |
| 3.15 | 0.55 | 3.23 | 1.21 | 0.93 | 0.59 | 2.87 | 0 | 0.09 | 0.01 | 0.20 | 0 | 1.15 | 0.32 | 1.56 | 0.48 | 0 | 0.86 | 0.01 | 1.73 | 0.83 | 0 |
| 3.25 | 1.00 | 3.07 | 0.86 | 0.92 | 0.75 | 2.77 | 0 | 0.11 | 0.01 | 0.40 | 0.06 | 1.42 | 0.49 | 1.41 | 0.42 | 0.03 | 0.85 | 0.06 | 1.19 | 0.82 | 0.06 |
| 3.35 | 1.49 | 2.62 | 0.81 | 0.89 | 0.89 | 2.52 | 0 | 0.27 | 0.05 | 0.48 | 0 | 1.13 | 0.66 | 1.15 | 0.46 | 0.06 | 0.84 | 0.07 | 1.05 | 1.22 | 0.11 |
| 3.45 | 1.87 | 2.13 | 0.74 | 0.87 | 0.93 | 2.06 | 0.05 | 0.40 | 0.07 | 0.81 | 0.03 | 1.22 | 0.83 | 1.32 | 0.88 | 0.09 | 0.93 | 0.17 | 1.15 | 0.83 | 0.15 |
| 3.55 | 2.08 | 1.72 | 0.67 | 0.85 | 0.98 | 1.81 | 0.05 | 0.53 | 0.08 | 1.15 | 0.05 | 1.20 | 1.01 | 1.21 | 0.77 | 0.20 | 0.96 | 0.20 | 0.94 | 1.02 | 0.09 |
| 3.65 | 2.08 | 1.39 | 0.62 | 0.80 | 1.11 | 1.53 | 0 | 0.56 | 0.24 | 1.04 | 0.02 | 1.76 | 1.41 | 1.01 | 1.00 | 0.31 | 1.16 | 0.37 | 0.99 | 1.00 | 0.23 |
| 3.75 | 1.96 | 1.15 | 0.61 | 0.75 | 1.14 | 1.29 | 0.08 | 0.58 | 0.34 | 0.91 | 0.26 | 1.50 | 1.60 | 1.22 | 1.09 | 0.39 | 1.13 | 0.57 | 0.91 | 1.13 | 0.43 |
| 3.85 | 1.74 | 1.01 | 0.67 | 0.71 | 1.24 | 1.10 | 0.08 | 0.91 | 0.56 | 1.11 | 0.16 | 1.14 | 1.80 | 0.95 | 1.42 | 0.55 | 1.21 | 0.79 | 1.03 | 1.09 | 0.61 |
| 3.95 | 1.54 | 0.89 | 0.66 | 0.68 | 1.35 | 0.98 | 0.23 | 1.14 | 0.86 | 1.08 | 0.25 | 1.43 | 1.97 | 1.29 | 1.24 | 0.74 | 1.24 | 1.04 | 0.93 | 0.99 | 0.78 |
| 4.05 | 1.38 | 0.82 | 0.60 | 0.64 | 1.40 | 0.92 | 0.26 | 1.05 | 1.15 | 1.30 | 0.33 | 1.33 | 1.83 | 1.13 | 1.23 | 0.93 | 1.28 | 1.28 | 0.72 | 0.95 | 0.74 |
| 4.15 | 1.25 | 0.72 | 0.66 | 0.66 | 1.34 | 0.85 | 0.42 | 0.96 | 1.31 | 1.21 | 0.47 | 1.44 | 1.70 | 1.07 | 1.72 | 1.07 | 1.11 | 1.19 | 0.73 | 1.23 | 1.02 |
| 4.25 | 1.13 | 0.75 | 0.66 | 0.66 | 1.37 | 0.76 | 0.80 | 1.17 | 1.85 | 1.19 | 0.60 | 0.90 | 1.78 | 1.07 | 1.68 | 1.11 | 1.12 | 1.59 | 0.52 | 1.10 | 0.73 |
| 4.35 | 1.05 | 0.65 | 0.69 | 0.65 | 1.28 | 0.67 | 0.98 | 1.31 | 1.91 | 1.23 | 0.73 | 1.37 | 1.71 | 0.85 | 1.64 | 1.29 | 1.10 | 1.65 | 0.71 | 1.15 | 0.76 |
| 4.45 | 1.01 | 0.64 | 0.65 | 0.66 | 1.17 | 0.67 | 0.82 | 1.34 | 1.89 | 1.21 | 0.76 | 1.16 | 1.65 | 1.06 | 1.89 | 1.40 | 1.08 | 1.73 | 0.72 | 1.07 | 1.34 |
| 4.55 | 1.01 | 0.62 | 0.74 | 0.67 | 1.10 | 0.65 | 0.99 | 1.53 | 2.11 | 1.32 | 0.99 | 0.84 | 1.49 | 0.97 | 1.41 | 1.40 | 1.05 | 1.98 | 0.74 | 0.95 | 1.37 |
| 4.65 | 0.93 | 0.60 | 0.77 | 0.71 | 0.98 | 0.59 | 0.95 | 1.59 | 2.07 | 1.19 | 1.10 | 0.98 | 1.49 | 0.93 | 1.72 | 1.36 | 1.07 | 1.97 | 0.76 | 0.90 | 1.09 |
| 4.75 | 0.84 | 0.61 | 0.78 | 0.78 | 0.92 | 0.64 | 1.47 | 1.50 | 1.96 | 1.12 | 1.20 | 1.20 | 1.40 | 0.79 | 1.88 | 1.39 | 0.92 | 1.76 | 0.63 | 1.23 | 1.66 |
| 4.85 | 0.80 | 0.63 | 0.78 | 0.81 | 0.98 | 0.63 | 1.41 | 1.63 | 1.90 | 1.12 | 1.29 | 0.98 | 1.36 | 0.93 | 1.68 | 1.36 | 0.92 | 1.77 | 0.76 | 1.07 | 0.85 |
| 4.95 | 0.76 | 0.69 | 0.86 | 0.80 | 0.89 | 0.61 | 1.18 | 1.44 | 1.85 | 1.18 | 1.13 | 0.94 | 1.13 | 0.87 | 1.54 | 1.35 | 0.88 | 1.75 | 0.75 | 0.96 | 1.46 |
| 5.05 | 0.76 | 0.67 | 0.84 | 0.81 | 0.89 | 0.67 | 1.09 | 1.30 | 1.86 | 1.07 | 1.15 | 0.57 | 1.15 | 0.80 | 1.50 | 1.33 | 1.00 | 1.71 | 0.70 | 1.04 | 1.45 |
| 5.15 | 0.76 | 0.69 | 0.96 | 0.85 | 0.92 | 0.65 | 1.48 | 1.49 | 1.64 | 1.05 | 1.35 | 0.66 | 0.97 | 0.88 | 1.62 | 1.31 | 0.82 | 1.53 | 0.76 | 1.08 | 1.50 |
| 5.25 | 0.76 | 0.71 | 0.90 | 0.90 | 0.95 | 0.74 | 1.64 | 1.31 | 1.54 | 0.96 | 1.16 | 0.59 | 0.94 | 0.94 | 1.36 | 1.24 | 0.93 | 1.59 | 0.66 | 0.99 | 1.51 |
| 5.35 | 0.81 | 0.77 | 1.01 | 0.97 | 0.92 | 0.77 | 1.37 | 1.45 | 1.56 | 1.05 | 1.34 | 0.63 | 0.92 | 0.79 | 1.48 | 1.19 | 0.93 | 1.46 | 0.86 | 0.77 | 1.62 |
| 5.45 | 0.85 | 0.80 | 0.98 | 1.02 | 0.94 | 0.82 | 1.18 | 1.58 | 1.44 | 1.07 | 1.17 | 0.75 | 0.82 | 0.94 | 1.54 | 1.10 | 0.91 | 1.31 | 0.79 | 0.86 | 1.53 |
| 5.55 | 0.91 | 0.79 | 1.14 | 1.03 | 1.01 | 0.82 | 1.43 | 1.27 | 1.28 | 1.10 | 1.33 | 0.59 | 0.82 | 1.03 | 1.20 | 1.09 | 0.95 | 1.25 | 0.77 | 0.91 | 1.25 |
| 5.65 | 0.95 | 0.84 | 1.17 | 1.10 | 1.01 | 0.92 | 1.11 | 1.11 | 1.25 | 1.17 | 1.10 | 0.59 | 0.74 | 0.99 | 1.20 | 1.10 | 0.87 | 1.23 | 1.02 | 0.73 | 1.40 |
| 5.75 | 1.00 | 0.90 | 1.13 | 1.13 | 1.01 | 0.94 | 1.06 | 1.01 | 1.17 | 1.02 | 1.18 | 0.67 | 0.76 | 0.97 | 1.22 | 1.05 | 0.98 | 1.16 | 0.87 | 0.75 | 1.55 |
| 5.85 | 1.03 | 0.97 | 1.23 | 1.17 | 1.03 | 0.99 | 1.48 | 1.06 | 1.04 | 1.07 | 1.10 | 0.60 | 0.84 | 0.95 | 1.23 | 0.97 | 0.88 | 0.97 | 1.08 | 0.85 | 1.07 |
| 5.95 | 1.04 | 1.01 | 1.21 | 1.16 | 0.92 | 1.00 | 1.09 | 0.87 | 0.98 | 0.98 | 0.95 | 0.58 | 0.68 | 1.05 | 1.16 | 0.99 | 0.88 | 1.00 | 0.94 | 0.80 | 1.29 |

At 850 K:

| r (Å) | Cl–Cl | Cl–K | Cl–Ag | Cl–Sn | Cl–Au | Cl–Tl | K–K | K–Ag | K–Sn | K–Au | K–Tl | Ag–Ag | Ag–Sn | Ag–Au | Ag–Tl | Sn–Sn | Sn–Au | Sn–Tl | Au–Au | Au–Tl | Tl–Tl |
| --- | --- | --- | --- | --- | --- | --- | --- | --- | --- | --- | --- | --- | --- | --- | --- | --- | --- | --- | --- | --- | --- |
| 2.05 | 0 | 0 | 0 | 0 | 0.03 | 0 | 0 | 0 | 0 | 0 | 0 | 0 | 0 | 0 | 0 | 0 | 0 | 0 | 0 | 0 | 0 |
| 2.15 | 0 | 0 | 0.07 | 0.05 | 1.46 | 0 | 0 | 0 | 0 | 0 | 0 | 0 | 0 | 0 | 0 | 0 | 0 | 0 | 0 | 0 | 0 |
| 2.25 | 0 | 0 | 0.58 | 0.71 | 5.49 | 0 | 0 | 0 | 0 | 0 | 0 | 0 | 0 | 0 | 0 | 0 | 0.01 | 0 | 0 | 0 | 0 |
| 2.35 | 0 | 0 | 2.11 | 3.00 | 4.79 | 0 | 0 | 0 | 0 | 0 | 0 | 0 | 0 | 0 | 0 | 0 | 0.42 | 0 | 0 | 0 | 0 |
| 2.45 | 0 | 0 | 4.04 | 4.96 | 1.83 | 0.01 | 0 | 0 | 0 | 0 | 0 | 0 | 0.03 | 0.03 | 0 | 0 | 2.25 | 0 | 0.23 | 0 | 0 |
| 2.55 | 0 | 0.05 | 4.42 | 4.64 | 0.50 | 0.10 | 0 | 0 | 0 | 0 | 0 | 0 | 0.04 | 0.25 | 0 | 0 | 3.11 | 0 | 1.61 | 0 | 0 |
| 2.65 | 0 | 0.27 | 3.83 | 3.35 | 0.27 | 0.46 | 0 | 0 | 0 | 0 | 0 | 0.27 | 0.16 | 1.20 | 0 | 0 | 1.57 | 0 | 2.07 | 0 | 0 |
| 2.75 | 0 | 0.74 | 2.96 | 2.23 | 0.22 | 1.06 | 0 | 0 | 0 | 0 | 0 | 0.74 | 0.19 | 1.88 | 0.12 | 0 | 1.05 | 0 | 1.89 | 0.30 | 0 |
| 2.85 | 0.03 | 1.86 | 2.16 | 1.58 | 0.31 | 1.83 | 0 | 0 | 0 | 0 | 0 | 0.54 | 0.27 | 1.62 | 0.07 | 0 | 0.77 | 0 | 1.86 | 0.81 | 0 |
| 2.95 | 0.10 | 2.65 | 1.58 | 1.27 | 0.41 | 2.33 | 0 | 0.03 | 0 | 0.05 | 0 | 0.78 | 0.32 | 1.90 | 0.11 | 0 | 0.76 | 0.01 | 2.02 | 1.31 | 0 |
| 3.05 | 0.26 | 3.12 | 1.34 | 1.07 | 0.52 | 2.81 | 0 | 0.03 | 0.01 | 0.15 | 0 | 0.93 | 0.29 | 1.84 | 0.53 | 0 | 0.85 | 0 | 1.30 | 1.60 | 0 |
| 3.15 | 0.61 | 3.09 | 1.09 | 1.00 | 0.62 | 2.62 | 0 | 0.06 | 0.01 | 0.33 | 0.03 | 1.38 | 0.38 | 1.73 | 0.28 | 0.02 | 0.79 | 0.02 | 1.72 | 1.39 | 0 |
| 3.25 | 1.03 | 2.96 | 0.90 | 0.93 | 0.70 | 2.42 | 0 | 0.09 | 0.01 | 0.35 | 0.03 | 1.17 | 0.46 | 1.68 | 0.59 | 0.04 | 0.93 | 0.08 | 1.09 | 1.25 | 0 |
| 3.35 | 1.46 | 2.51 | 0.87 | 0.90 | 0.82 | 2.23 | 0 | 0.38 | 0.05 | 0.57 | 0.06 | 1.32 | 0.76 | 1.62 | 0.72 | 0.07 | 0.95 | 0.15 | 1.03 | 1.69 | 0.22 |
| 3.45 | 1.79 | 2.03 | 0.74 | 0.88 | 0.87 | 1.85 | 0 | 0.36 | 0.09 | 0.55 | 0.13 | 1.15 | 0.93 | 1.40 | 0.47 | 0.14 | 0.93 | 0.17 | 0.88 | 1.73 | 0.21 |
| 3.55 | 1.96 | 1.74 | 0.70 | 0.82 | 0.94 | 1.65 | 0.05 | 0.42 | 0.16 | 0.77 | 0.10 | 1.48 | 1.09 | 1.38 | 0.71 | 0.20 | 0.91 | 0.31 | 1.20 | 1.97 | 0.15 |
| 3.65 | 1.99 | 1.42 | 0.65 | 0.77 | 0.98 | 1.42 | 0 | 0.49 | 0.22 | 0.81 | 0.14 | 1.20 | 1.34 | 1.32 | 0.97 | 0.35 | 1.00 | 0.38 | 1.03 | 1.60 | 0.37 |
| 3.75 | 1.88 | 1.23 | 0.67 | 0.73 | 1.04 | 1.28 | 0.09 | 0.66 | 0.40 | 1.07 | 0.15 | 1.01 | 1.45 | 1.26 | 0.99 | 0.51 | 1.11 | 0.62 | 0.74 | 1.47 | 0.31 |
| 3.85 | 1.74 | 1.05 | 0.64 | 0.71 | 1.10 | 1.09 | 0.21 | 0.84 | 0.54 | 1.25 | 0.29 | 1.51 | 1.68 | 1.23 | 1.02 | 0.65 | 1.11 | 0.76 | 0.72 | 1.73 | 0.63 |
| 3.95 | 1.55 | 0.99 | 0.63 | 0.70 | 1.12 | 0.99 | 0.12 | 0.85 | 0.82 | 1.11 | 0.46 | 1.62 | 1.80 | 1.21 | 0.93 | 0.85 | 1.13 | 1.00 | 0.65 | 1.54 | 0.44 |
| 4.05 | 1.40 | 0.87 | 0.64 | 0.66 | 1.22 | 0.90 | 0.38 | 1.17 | 1.10 | 1.26 | 0.70 | 1.32 | 1.82 | 1.07 | 1.07 | 0.98 | 1.14 | 1.03 | 0.79 | 1.44 | 0.53 |
| 4.15 | 1.25 | 0.75 | 0.68 | 0.66 | 1.22 | 0.81 | 0.32 | 1.06 | 1.22 | 1.10 | 0.75 | 1.47 | 1.79 | 0.98 | 1.33 | 1.18 | 1.07 | 1.29 | 0.70 | 1.44 | 0.54 |
| 4.25 | 1.12 | 0.77 | 0.64 | 0.64 | 1.23 | 0.76 | 0.58 | 1.30 | 1.64 | 1.05 | 0.65 | 1.30 | 1.72 | 1.01 | 1.33 | 1.18 | 1.01 | 1.48 | 0.79 | 1.30 | 0.79 |
| 4.35 | 1.06 | 0.67 | 0.69 | 0.64 | 1.21 | 0.71 | 0.75 | 0.90 | 1.77 | 1.16 | 0.75 | 1.18 | 1.70 | 1.02 | 1.39 | 1.28 | 1.01 | 1.71 | 0.74 | 1.23 | 0.69 |
| 4.45 | 1.06 | 0.64 | 0.69 | 0.65 | 1.12 | 0.70 | 0.72 | 1.20 | 1.95 | 0.98 | 0.94 | 0.88 | 1.62 | 0.90 | 1.77 | 1.38 | 1.07 | 1.80 | 0.65 | 1.29 | 0.78 |
| 4.55 | 1.03 | 0.66 | 0.68 | 0.66 | 1.04 | 0.68 | 0.75 | 1.45 | 1.86 | 1.37 | 0.91 | 1.17 | 1.55 | 0.83 | 1.44 | 1.35 | 0.93 | 1.75 | 0.71 | 1.25 | 0.69 |
| 4.65 | 0.97 | 0.62 | 0.79 | 0.71 | 1.02 | 0.63 | 0.89 | 1.33 | 2.07 | 1.25 | 1.20 | 0.89 | 1.47 | 0.72 | 1.30 | 1.32 | 0.92 | 1.66 | 0.79 | 1.17 | 0.86 |
| 4.75 | 0.87 | 0.66 | 0.80 | 0.77 | 0.90 | 0.65 | 0.85 | 1.41 | 1.93 | 1.04 | 0.91 | 1.04 | 1.46 | 0.87 | 1.70 | 1.38 | 0.91 | 1.62 | 0.68 | 1.12 | 0.99 |
| 4.85 | 0.83 | 0.64 | 0.88 | 0.79 | 0.94 | 0.70 | 1.23 | 1.32 | 1.85 | 1.21 | 1.37 | 0.98 | 1.44 | 0.80 | 1.40 | 1.30 | 1.02 | 1.65 | 0.74 | 1.11 | 1.21 |
| 4.95 | 0.80 | 0.66 | 0.85 | 0.81 | 0.92 | 0.68 | 0.96 | 1.49 | 1.91 | 1.28 | 1.49 | 1.24 | 1.21 | 0.69 | 1.31 | 1.31 | 0.91 | 1.68 | 0.73 | 1.22 | 1.19 |
| 5.05 | 0.80 | 0.68 | 0.88 | 0.83 | 0.95 | 0.68 | 1.11 | 1.46 | 1.84 | 1.13 | 1.37 | 1.00 | 1.20 | 0.89 | 1.08 | 1.35 | 0.94 | 1.58 | 0.76 | 1.33 | 1.48 |
| 5.15 | 0.77 | 0.68 | 0.89 | 0.87 | 0.94 | 0.73 | 1.10 | 1.12 | 1.71 | 0.99 | 1.32 | 0.61 | 1.11 | 0.64 | 1.31 | 1.21 | 0.96 | 1.48 | 0.89 | 1.08 | 1.26 |
| 5.25 | 0.79 | 0.70 | 0.98 | 0.91 | 0.97 | 0.76 | 1.15 | 1.10 | 1.80 | 1.07 | 1.45 | 0.99 | 1.05 | 0.81 | 1.60 | 1.14 | 1.01 | 1.49 | 0.74 | 1.09 | 1.15 |
| 5.35 | 0.84 | 0.77 | 1.02 | 0.94 | 1.03 | 0.72 | 0.84 | 1.10 | 1.61 | 0.98 | 1.35 | 0.82 | 1.07 | 0.98 | 1.26 | 1.16 | 0.95 | 1.49 | 0.74 | 1.05 | 1.34 |
| 5.45 | 0.87 | 0.79 | 1.07 | 1.00 | 1.01 | 0.82 | 0.79 | 1.14 | 1.52 | 1.14 | 1.30 | 0.79 | 0.99 | 0.69 | 1.04 | 1.16 | 0.91 | 1.37 | 0.80 | 0.96 | 0.94 |
| 5.55 | 0.93 | 0.89 | 1.09 | 1.05 | 1.03 | 0.86 | 1.24 | 1.04 | 1.35 | 1.04 | 1.26 | 0.78 | 0.85 | 0.84 | 1.29 | 1.09 | 0.93 | 1.32 | 0.91 | 0.93 | 1.38 |
| 5.65 | 0.94 | 0.88 | 1.23 | 1.10 | 1.04 | 0.92 | 1.13 | 1.07 | 1.26 | 0.98 | 1.41 | 0.72 | 0.93 | 0.97 | 1.29 | 1.01 | 0.94 | 1.29 | 0.84 | 0.85 | 0.91 |
| 5.75 | 0.99 | 0.92 | 1.19 | 1.15 | 1.01 | 0.92 | 1.18 | 0.95 | 1.24 | 0.94 | 1.48 | 0.73 | 0.90 | 0.82 | 1.10 | 1.00 | 0.93 | 1.11 | 0.87 | 0.92 | 1.14 |
| 5.85 | 0.99 | 1.03 | 1.22 | 1.16 | 1.03 | 0.97 | 1.00 | 0.80 | 1.05 | 0.98 | 1.26 | 0.78 | 0.89 | 0.91 | 1.06 | 0.99 | 0.95 | 1.08 | 0.79 | 0.92 | 0.96 |
| 5.95 | 1.01 | 0.99 | 1.18 | 1.18 | 1.05 | 1.07 | 1.00 | 0.85 | 1.06 | 0.95 | 1.16 | 0.79 | 0.83 | 0.97 | 0.90 | 0.91 | 0.97 | 1.05 | 0.77 | 0.88 | 0.89 |

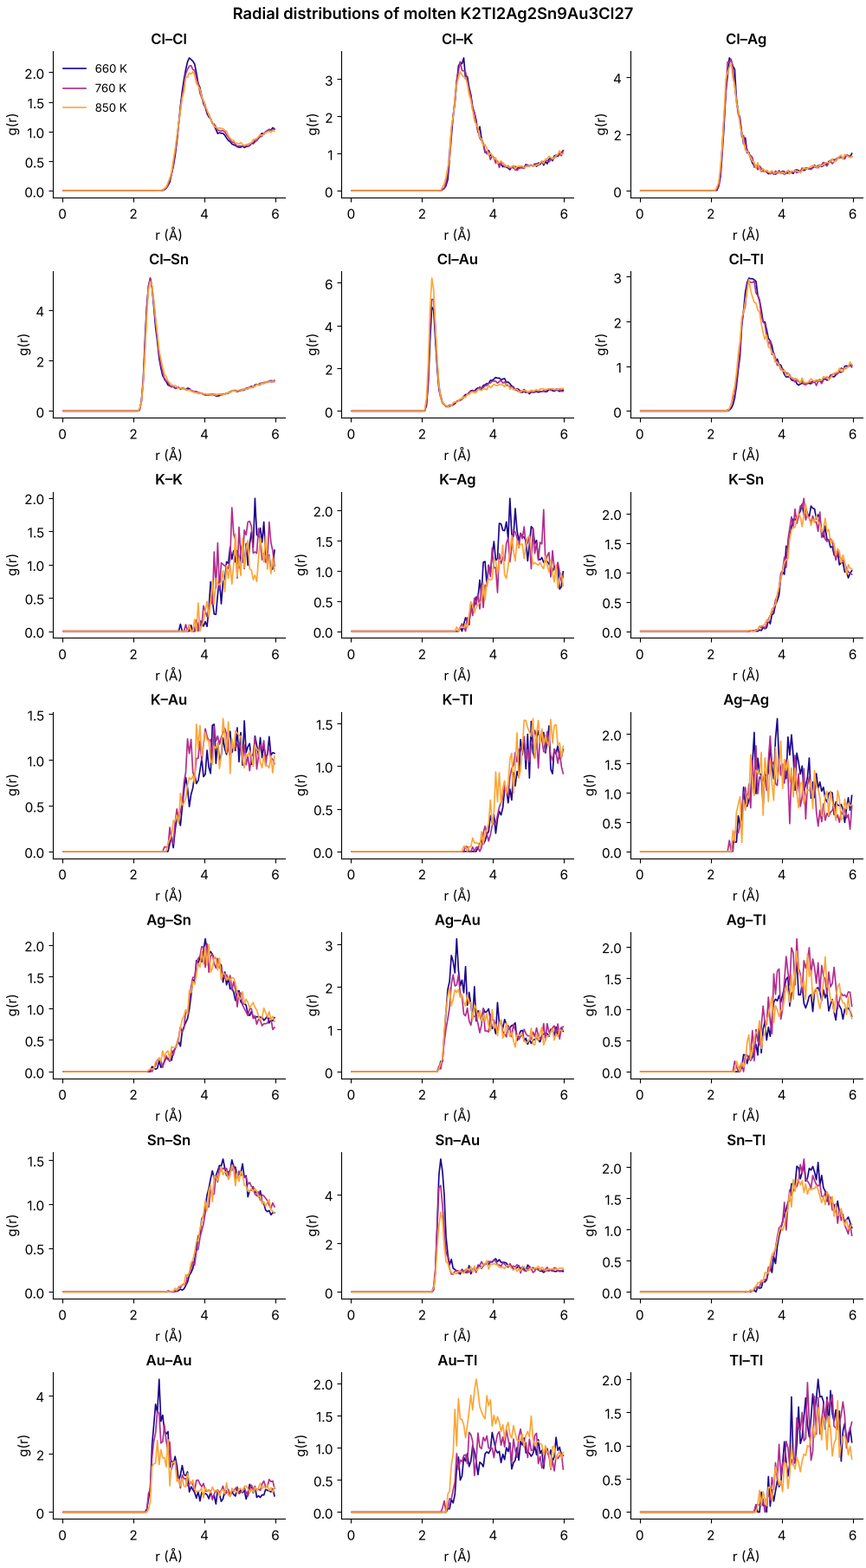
The radial distribution of each pair of elements in molten K2Tl2Ag2Sn9Au3Cl27, at 660, 760 and 850 K.

The number of neighbours is the integral of 4πr²ρ g(r) out to the minimum after the first peak, on the finer steps. A peak under 0.8 doesn't count, and a pair is left out unless g(r), smoothed, then falls to under 1 and under 0.6 of the peak within the range gathered.

| T (K) | Pair | Peak (Å) | Height | Minimum (Å) | Of the second round the first | Of the first round the second |
| --- | --- | --- | --- | --- | --- | --- |
| 660 | Cl–Cl | 3.58 | 2.2 | 5.05 | 9.06 | 9.06 |
| 760 | Cl–Cl | 3.62 | 2.1 | 5.05 | 8.83 | 8.83 |
| 850 | Cl–Cl | 3.68 | 2.0 | 5.15 | 9.08 | 9.08 |
| 660 | Cl–K | 3.18 | 3.6 | 4.65 | 0.62 | 8.35 |
| 760 | Cl–K | 3.08 | 3.5 | 4.70 | 0.60 | 8.17 |
| 850 | Cl–K | 3.08 | 3.2 | 4.65 | 0.58 | 7.83 |
| 660 | Cl–Ag | 2.53 | 4.7 | 3.85 | 0.39 | 5.24 |
| 760 | Cl–Ag | 2.58 | 4.6 | 4.10 | 0.42 | 5.67 |
| 850 | Cl–Ag | 2.58 | 4.5 | 4.00 | 0.39 | 5.28 |
| 660 | Cl–Sn | 2.48 | 5.3 | 4.40 | 2.16 | 6.48 |
| 760 | Cl–Sn | 2.48 | 5.3 | 4.10 | 1.86 | 5.59 |
| 850 | Cl–Sn | 2.48 | 5.1 | 4.25 | 1.97 | 5.90 |
| 660 | Cl–Au | 2.27 | 4.9 | 2.75 | 0.16 | 1.40 |
| 760 | Cl–Au | 2.27 | 5.2 | 2.75 | 0.17 | 1.54 |
| 850 | Cl–Au | 2.27 | 6.2 | 2.75 | 0.19 | 1.67 |
| 660 | Cl–Tl | 3.08 | 3.0 | 4.55 | 0.59 | 7.97 |
| 760 | Cl–Tl | 3.08 | 2.9 | 4.70 | 0.60 | 8.12 |
| 850 | Cl–Tl | 3.08 | 2.9 | 4.70 | 0.57 | 7.70 |
| 850 | Ag–Ag | 3.43 | 1.7 | 5.75 | 0.92 | 0.92 |
| 760 | Ag–Sn | 4.08 | 2.0 | 5.70 | 4.67 | 1.04 |
| 660 | Ag–Au | 2.98 | 3.1 | 5.10 | 1.22 | 0.81 |
| 760 | Ag–Au | 2.88 | 2.3 | 5.10 | 1.04 | 0.70 |
| 850 | Ag–Au | 3.03 | 1.9 | 4.95 | 0.95 | 0.64 |
| 660 | Sn–Au | 2.53 | 5.5 | 3.10 | 0.29 | 0.87 |
| 760 | Sn–Au | 2.53 | 4.4 | 2.90 | 0.19 | 0.58 |
| 850 | Sn–Au | 2.53 | 3.3 | 2.95 | 0.15 | 0.46 |
| 660 | Au–Au | 2.73 | 4.6 | 4.35 | 0.72 | 0.72 |
| 760 | Au–Au | 2.68 | 3.4 | 4.25 | 0.67 | 0.67 |
| 850 | Au–Au | 2.68 | 2.5 | 4.75 | 0.72 | 0.72 |

## Diffusion

The mean squared displacement of Cl, in Å²:

| Time (ps) | 660 K | 760 K | 850 K |
| --- | --- | --- | --- |
| 0.1 | 0.26 | 0.30 | 0.34 |
| 0.2 | 0.57 | 0.66 | 0.77 |
| 0.3 | 0.81 | 0.96 | 1.14 |
| 0.4 | 1.05 | 1.25 | 1.51 |
| 0.7 | 1.63 | 1.98 | 2.52 |
| 1.2 | 2.42 | 3.02 | 4.03 |
| 1.9 | 3.35 | 4.27 | 6.02 |
| 3.1 | 4.82 | 6.23 | 9.34 |
| 5.0 | 7.07 | 9.12 | 14.26 |
| 7.5 | 10.15 | 12.90 | 20.72 |
| 10.0 | 12.76 | 16.27 | 26.85 |
| 12.5 | 15.42 | 19.81 | 32.99 |
| 15.0 | 18.06 | 23.08 | 38.88 |
| 17.5 | 20.71 | 26.43 | 44.03 |
| 20.0 | 23.04 | 29.60 | 49.45 |

The mean squared displacement of K, in Å²:

| Time (ps) | 660 K | 760 K | 850 K |
| --- | --- | --- | --- |
| 0.1 | 0.32 | 0.36 | 0.41 |
| 0.2 | 0.78 | 0.89 | 1.02 |
| 0.3 | 1.09 | 1.28 | 1.51 |
| 0.4 | 1.33 | 1.58 | 1.93 |
| 0.7 | 1.92 | 2.32 | 3.04 |
| 1.2 | 2.66 | 3.37 | 4.81 |
| 1.9 | 3.48 | 4.73 | 7.03 |
| 3.1 | 4.72 | 6.79 | 10.46 |
| 5.0 | 6.74 | 9.54 | 16.05 |
| 7.5 | 9.66 | 13.45 | 22.67 |
| 10.0 | 12.07 | 16.56 | 29.44 |
| 12.5 | 15.29 | 19.79 | 35.30 |
| 15.0 | 18.21 | 23.09 | 41.98 |
| 17.5 | 20.47 | 26.03 | 47.39 |
| 20.0 | 22.75 | 30.38 | 53.65 |

The mean squared displacement of Ag, in Å²:

| Time (ps) | 660 K | 760 K | 850 K |
| --- | --- | --- | --- |
| 0.1 | 0.13 | 0.14 | 0.17 |
| 0.2 | 0.44 | 0.48 | 0.56 |
| 0.3 | 0.81 | 0.90 | 1.07 |
| 0.4 | 1.19 | 1.33 | 1.60 |
| 0.7 | 2.15 | 2.48 | 3.06 |
| 1.2 | 3.28 | 3.89 | 4.98 |
| 1.9 | 4.71 | 5.46 | 7.43 |
| 3.1 | 7.10 | 7.98 | 11.66 |
| 5.0 | 10.74 | 11.97 | 18.28 |
| 7.5 | 15.74 | 17.98 | 27.95 |
| 10.0 | 20.74 | 23.61 | 39.16 |
| 12.5 | 25.20 | 30.22 | 51.08 |
| 15.0 | 31.04 | 36.56 | 63.48 |
| 17.5 | 35.98 | 44.78 | 75.39 |
| 20.0 | 40.20 | 51.28 | 84.88 |

The mean squared displacement of Sn, in Å²:

| Time (ps) | 660 K | 760 K | 850 K |
| --- | --- | --- | --- |
| 0.1 | 0.10 | 0.11 | 0.13 |
| 0.2 | 0.29 | 0.33 | 0.39 |
| 0.3 | 0.48 | 0.55 | 0.67 |
| 0.4 | 0.65 | 0.76 | 0.94 |
| 0.7 | 1.05 | 1.27 | 1.65 |
| 1.2 | 1.56 | 1.95 | 2.68 |
| 1.9 | 2.17 | 2.74 | 4.03 |
| 3.1 | 3.06 | 3.92 | 6.31 |
| 5.0 | 4.41 | 5.69 | 9.76 |
| 7.5 | 6.21 | 7.98 | 14.18 |
| 10.0 | 7.99 | 9.93 | 18.40 |
| 12.5 | 9.71 | 11.87 | 22.60 |
| 15.0 | 11.40 | 13.84 | 26.30 |
| 17.5 | 13.09 | 15.75 | 30.04 |
| 20.0 | 14.38 | 17.49 | 34.23 |

The mean squared displacement of Au, in Å²:

| Time (ps) | 660 K | 760 K | 850 K |
| --- | --- | --- | --- |
| 0.1 | 0.07 | 0.08 | 0.09 |
| 0.2 | 0.23 | 0.26 | 0.30 |
| 0.3 | 0.42 | 0.47 | 0.56 |
| 0.4 | 0.61 | 0.70 | 0.82 |
| 0.7 | 1.10 | 1.29 | 1.57 |
| 1.2 | 1.69 | 2.08 | 2.65 |
| 1.9 | 2.34 | 3.03 | 4.01 |
| 3.1 | 3.28 | 4.40 | 6.20 |
| 5.0 | 4.84 | 6.49 | 9.65 |
| 7.5 | 6.92 | 9.29 | 14.01 |
| 10.0 | 8.92 | 11.90 | 18.23 |
| 12.5 | 11.05 | 15.40 | 22.70 |
| 15.0 | 13.39 | 18.61 | 27.57 |
| 17.5 | 15.12 | 21.97 | 31.73 |
| 20.0 | 17.14 | 24.44 | 35.22 |

The mean squared displacement of Tl, in Å²:

| Time (ps) | 660 K | 760 K | 850 K |
| --- | --- | --- | --- |
| 0.1 | 0.08 | 0.09 | 0.10 |
| 0.2 | 0.27 | 0.31 | 0.35 |
| 0.3 | 0.53 | 0.60 | 0.70 |
| 0.4 | 0.82 | 0.93 | 1.08 |
| 0.7 | 1.58 | 1.86 | 2.24 |
| 1.2 | 2.46 | 2.99 | 3.86 |
| 1.9 | 3.31 | 4.14 | 5.84 |
| 3.1 | 4.60 | 5.84 | 9.35 |
| 5.0 | 6.71 | 8.36 | 14.97 |
| 7.5 | 9.63 | 12.01 | 23.40 |
| 10.0 | 12.56 | 15.06 | 31.03 |
| 12.5 | 15.56 | 18.55 | 37.63 |
| 15.0 | 18.55 | 22.52 | 44.14 |
| 17.5 | 21.54 | 25.31 | 51.30 |
| 20.0 | 24.57 | 28.92 | 57.43 |

D is a sixth of the slope between a tenth and four tenths of the run, with an error from resampling the atoms. The table has it in 10⁻⁵ cm²/s, which is a tenth of an Å²/ps.

| Element | 660 K | 760 K | 850 K |
| --- | --- | --- | --- |
| Cl | 1.77 ± 0.08 | 2.26 ± 0.10 | 3.90 ± 0.17 |
| K | 1.80 ± 0.32 | 2.24 ± 0.29 | 4.15 ± 0.91 |
| Ag | 3.31 ± 0.50 | 4.38 ± 0.64 | 7.57 ± 1.35 |
| Sn | 1.12 ± 0.09 | 1.30 ± 0.10 | 2.68 ± 0.27 |
| Au | 1.37 ± 0.19 | 2.04 ± 0.32 | 2.89 ± 0.37 |
| Tl | 1.98 ± 0.28 | 2.27 ± 0.40 | 4.66 ± 0.75 |

## Ionic conductivity

If the ions moved independently with their nominal charges, σ would be Σ N q² D / (V kT), which is 16.02 S/cm when q is in e, D in Å²/ps, V in Å³ and kT in eV. At 660 K that is 16.02 × (216 × 1² × 0.1766 + 16 × 1² × 0.1800 + 16 × 1² × 0.3305 + 72 × 2² × 0.1117 + 24 × 1² × 0.1372 + 16 × 1² × 0.1980)/(11969 × 0.0569) = 2.00 S/cm. Ions that are bound in a complex move together and carry less. So the second value uses the growth of the squared total dipole, Σ q r, between 1 and 3 ps, in the place of 6 t Σ N q² D. Its error is from five blocks.

| T (K) | Independent (S/cm) | Dipole's growth over 6 t V (e²/Å ps) | Together (S/cm) |
| --- | --- | --- | --- |
| 660 | 2.00 ± 0.08 | 3.55e-3 ± 7.32e-4 | 1.00 ± 0.21 |
| 760 | 2.09 ± 0.08 | 4.29e-3 ± 8.07e-4 | 1.05 ± 0.20 |
| 850 | 3.37 ± 0.16 | 6.23e-3 ± 1.92e-3 | 1.36 ± 0.42 |

## Viscosity

The viscosity is V/kT times the integral of a shear stress's correlation with itself. Five independent shear stresses were followed, each in two halves of the run, and the error is the standard error of those ten. The table has the integral in mPa s against its upper limit.

| Limit (ps) | 660 K | 760 K | 850 K |
| --- | --- | --- | --- |
| 0.2 | 0.72 ± 0.04 | 0.60 ± 0.03 | 0.57 ± 0.04 |
| 0.4 | 0.96 ± 0.07 | 0.83 ± 0.07 | 0.76 ± 0.08 |
| 0.6 | 1.09 ± 0.10 | 0.97 ± 0.08 | 0.81 ± 0.11 |
| 0.8 | 1.19 ± 0.11 | 1.09 ± 0.11 | 0.83 ± 0.11 |
| 1.0 | 1.29 ± 0.14 | 1.18 ± 0.14 | 0.86 ± 0.11 |
| 1.2 | 1.30 ± 0.15 | 1.25 ± 0.17 | 0.85 ± 0.12 |
| 1.4 | 1.33 ± 0.15 | 1.35 ± 0.19 | 0.85 ± 0.12 |
| 1.6 | 1.37 ± 0.16 | 1.43 ± 0.22 | 0.85 ± 0.13 |
| 1.8 | 1.43 ± 0.19 | 1.47 ± 0.25 | 0.85 ± 0.13 |
| 2.0 | 1.47 ± 0.19 | 1.53 ± 0.28 | 0.80 ± 0.13 |
| 2.2 | 1.47 ± 0.20 | 1.61 ± 0.31 | 0.78 ± 0.12 |
| 2.4 | 1.47 ± 0.20 | 1.66 ± 0.36 | 0.76 ± 0.12 |
| 2.6 | 1.52 ± 0.21 | 1.67 ± 0.38 | 0.71 ± 0.12 |
| 2.8 | 1.52 ± 0.22 | 1.72 ± 0.41 | 0.72 ± 0.12 |
| 3.0 | 1.50 ± 0.24 | 1.75 ± 0.41 | 0.71 ± 0.14 |
| 3.2 | 1.50 ± 0.26 | 1.78 ± 0.43 | 0.70 ± 0.16 |
| 3.4 | 1.50 ± 0.28 | 1.82 ± 0.45 | 0.67 ± 0.17 |
| 3.6 | 1.53 ± 0.31 | 1.87 ± 0.47 | 0.66 ± 0.20 |
| 3.8 | 1.58 ± 0.34 | 1.91 ± 0.50 | 0.69 ± 0.22 |
| 4.0 | 1.61 ± 0.36 | 1.91 ± 0.51 | 0.67 ± 0.24 |

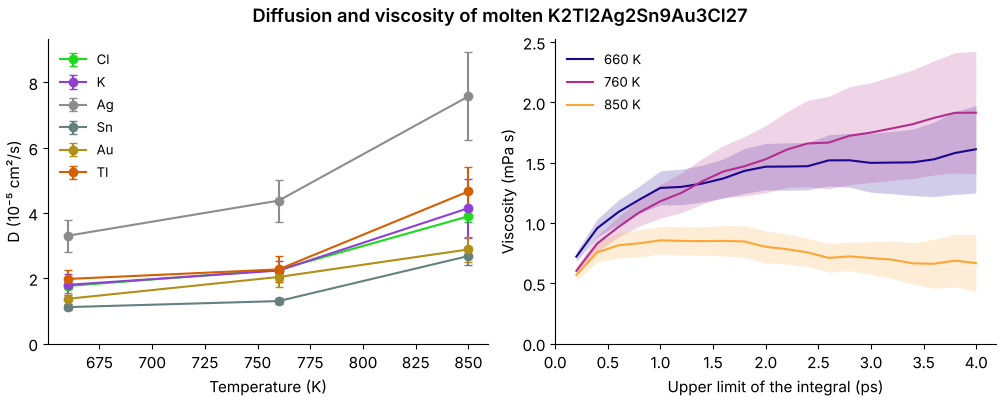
Each element's diffusion coefficient in molten K2Tl2Ag2Sn9Au3Cl27 against temperature (left), and the Green–Kubo integral of its shear stress with its standard error (right). Its noise grows with the limit, so a viscosity is read from the first stretch that rises by under 15%, if there is one, and leaves out any later drift.

Noise grows with the limit, so the value taken is the mean over the first stretch, from 0.6, 1, 1.4 or 2 ps to twice that, in which the integral rises by under 15%. Half that stretch's change is added to its error in quadrature. Failing such a stretch the last is used, and gives only a lower limit if the rise is larger than the error. At 660 K it is 1.36 ± 0.19 mPa s, from 1 to 2 ps. At 760 K it is 1.75 ± 0.45 mPa s, from 2 to 4 ps. At 850 K it is 0.84 ± 0.11 mPa s, from 0.6 to 1.2 ps.
